# Phonon polaritons: CrGaS3O12, polymorph F1

The nominal charges in CrGaS3O12 are Cr +3, Ga +3, S +6 and O -2.

## Ordering F1-1 (R-3)

It stands for 51% of the polymorph at 300 K. Its modes are its own, so what follows isn't averaged with other orderings.

The modes are from r²SCAN+rVV10 with a Hubbard U of 3.38 eV on Cr, and the response to a field from HSE06, in our DFT code. The log of the vibrations tells of the spins and the U.

Light and a polar vibration of the same frequency mix into a phonon polariton. Its wave vector is k = 2πν√ε(ν), where ε(ν) is ε∞ plus each mode's S/(ν₀² − ν²). The strengths S follow from the Born charges and the modes, and are printed in the log of the infrared spectrum.

With ε∞ of 2.770, 2.770 and 2.736 along x, y and z, and without damping, these give the following. A dash marks a negative permittivity, at which no wave travels.

| cm⁻¹ | ε xx | ε yy | ε zz | k/2π along x, y, z's fields (cm⁻¹) |
| --- | --- | --- | --- | --- |
| 20.4 | 6.24 | 6.24 | 6.36 | 51 51 51 |
| 40.4 | 6.31 | 6.31 | 6.43 | 102 102 102 |
| 60.4 | 6.45 | 6.45 | 6.55 | 153 153 155 |
| 80.4 | 6.70 | 6.70 | 6.75 | 208 208 209 |
| 100.4 | 7.58 | 7.58 | 7.11 | 276 276 268 |
| 120.4 | 6.69 | 6.69 | -8.84 | 311 311 – |
| 140.4 | 7.85 | 7.85 | 8.51 | 393 393 409 |
| 160.4 | 27.86 | 27.86 | -3.35 | 847 847 – |
| 180.4 | 18.34 | 18.34 | 8.24 | 773 773 518 |
| 200.4 | 1.25 | 1.25 | 33.93 | 224 224 1167 |
| 220.4 | 5.05 | 5.05 | 3.22 | 495 495 395 |
| 240.4 | 5.57 | 5.57 | 9.37 | 568 568 736 |
| 260.4 | 9.43 | 9.43 | 3.19 | 800 800 465 |
| 280.4 | 40.44 | 40.44 | 6.65 | 1783 1783 723 |
| 300.4 | 3.76 | 3.76 | 6.31 | 583 583 754 |
| 320.4 | 6.79 | 6.79 | 2.35 | 835 835 492 |
| 340.4 | 11.63 | 11.63 | 42.41 | 1161 1161 2217 |
| 360.4 | 186.27 | 186.27 | -8.81 | 4919 4919 – |
| 380.4 | -6.17 | -6.17 | -1.88 | – – – |
| 400.4 | -1.00 | -1.00 | 0.22 | – – 188 |
| 420.4 | 0.90 | 0.90 | 1.32 | 398 398 482 |
| 440.4 | 0.58 | 0.58 | 2.09 | 336 336 637 |
| 460.4 | 2.44 | 2.44 | 1.50 | 720 720 563 |
| 480.4 | -1.03 | -1.03 | 3.47 | – – 894 |
| 500.4 | 2.09 | 2.09 | 11.27 | 723 723 1680 |
| 520.4 | 2.61 | 2.61 | 1.11 | 841 841 548 |
| 540.4 | 3.00 | 3.00 | 2.25 | 936 936 811 |
| 560.4 | 3.46 | 3.46 | 2.77 | 1042 1042 933 |
| 580.4 | 4.86 | 4.86 | 3.24 | 1280 1280 1044 |
| 600.4 | 2.82 | 2.82 | 4.62 | 1009 1009 1290 |
| 620.4 | 10.27 | 10.27 | 4.32 | 1989 1989 1290 |
| 640.4 | 2.39 | 2.39 | 3.59 | 991 991 1213 |
| 660.4 | 3.29 | 3.29 | 11.34 | 1198 1198 2224 |
| 680.4 | 7.86 | 7.86 | 1.54 | 1908 1908 844 |
| 700.4 | 2.36 | 2.36 | 2.48 | 1076 1076 1103 |
| 720.4 | 2.93 | 2.93 | 2.84 | 1233 1233 1214 |
| 740.4 | 3.19 | 3.19 | 3.06 | 1322 1322 1296 |
| 760.4 | 3.37 | 3.37 | 3.24 | 1396 1396 1369 |
| 780.4 | 3.53 | 3.53 | 3.39 | 1465 1465 1437 |
| 800.4 | 3.67 | 3.67 | 3.53 | 1533 1533 1505 |
| 820.4 | 3.81 | 3.81 | 3.67 | 1602 1602 1573 |
| 840.4 | 3.96 | 3.96 | 3.82 | 1673 1673 1642 |
| 860.4 | 4.12 | 4.12 | 3.97 | 1747 1747 1715 |
| 880.4 | 4.30 | 4.30 | 4.14 | 1825 1825 1791 |
| 900.4 | 4.50 | 4.50 | 4.33 | 1909 1909 1873 |
| 920.4 | 4.73 | 4.73 | 4.55 | 2002 2002 1963 |
| 940.4 | 5.01 | 5.01 | 4.82 | 2106 2106 2064 |
| 960.4 | 5.37 | 5.37 | 5.15 | 2225 2225 2180 |
| 980.4 | 5.83 | 5.83 | 5.59 | 2368 2368 2318 |
| 1000.4 | 6.48 | 6.48 | 6.21 | 2546 2546 2493 |
| 1020.4 | 7.47 | 7.47 | 7.20 | 2789 2789 2738 |
| 1040.4 | 9.35 | 9.35 | 9.32 | 3181 3181 3176 |
| 1060.4 | -15.05 | -15.05 | 54.30 | – – 7814 |
| 1080.4 | 21.01 | 21.01 | 6.63 | 4953 4953 2783 |
| 1100.4 | -1.76 | -1.76 | 14.06 | – – 4126 |
| 1120.4 | -91.02 | -91.02 | 67.10 | – – 9178 |
| 1140.4 | -1.78 | -1.78 | -19.15 | – – – |
| 1160.4 | -26.46 | -26.46 | -6.87 | – – – |
| 1180.4 | -5.47 | -5.47 | -3.41 | – – – |
| 1200.4 | -2.75 | -2.75 | -1.71 | – – – |
| 1220.4 | -1.49 | -1.49 | -0.63 | – – – |
| 1240.4 | -0.72 | -0.72 | -0.37 | – – – |
| 1260.4 | -0.19 | -0.19 | 1.37 | – – 1474 |
| 1280.4 | 0.19 | 0.19 | -3.68 | 561 561 – |
| 1300.4 | 0.49 | 0.49 | -0.20 | 908 908 – |
| 1320.4 | 0.72 | 0.72 | 0.38 | 1122 1122 811 |
| 1340.4 | 0.91 | 0.91 | 0.69 | 1282 1282 1116 |
| 1360.4 | 1.07 | 1.07 | 0.91 | 1410 1410 1301 |
| 1380.4 | 1.21 | 1.21 | 1.09 | 1518 1518 1438 |
| 1400.4 | 1.32 | 1.32 | 1.22 | 1612 1612 1549 |
| 1420.4 | 1.43 | 1.43 | 1.34 | 1696 1696 1644 |
| 1440.4 | 1.51 | 1.51 | 1.44 | 1772 1772 1728 |
| 1460.4 | 1.59 | 1.59 | 1.52 | 1842 1842 1803 |
| 1480.4 | 1.66 | 1.66 | 1.60 | 1908 1908 1873 |
| 1500.4 | 1.72 | 1.72 | 1.67 | 1969 1969 1937 |
| 1520.4 | 1.78 | 1.78 | 1.73 | 2028 2028 1998 |
| 1540.4 | 1.83 | 1.83 | 1.78 | 2084 2084 2055 |
| 1560.4 | 1.88 | 1.88 | 1.83 | 2137 2137 2110 |
| 1580.4 | 1.92 | 1.92 | 1.87 | 2189 2189 2163 |
| 1600.4 | 1.96 | 1.96 | 1.91 | 2239 2239 2214 |
| 1620.4 | 1.99 | 1.99 | 1.95 | 2287 2287 2263 |

Where some of the whole tensor's principal values are negative and others positive the crystal is hyperbolic, and guides light on cones. These are the ranges over which the number of negative values stays the same, leaving out those narrower than 3 cm⁻¹:

| From (cm⁻¹) | To (cm⁻¹) | Signs |
| --- | --- | --- |
| 186 | 197 | two negative |
| 203 | 213 | one principal value negative |
| 248 | 254 | one principal value negative |
| 282 | 290 | two negative |
| 345 | 361 | one principal value negative |
| 362 | 397 | all three negative |
| 398 | 409 | two negative |
| 477 | 482 | two negative |
| 504 | 514 | one principal value negative |
| 663 | 672 | one principal value negative |
| 683 | 688 | two negative |
| 1062 | 1069 | one principal value negative |
| 1091 | 1101 | two negative |
| 1119 | 1125 | two negative |
| 1125 | 1143 | all three negative |
| 1143 | 1156 | one principal value negative |
| 1156 | 1232 | all three negative |
| 1233 | 1238 | two negative |
| 1239 | 1242 | all three negative |
| 1243 | 1270 | two negative |
| 1276 | 1305 | one principal value negative |

A flat face binds a surface polariton near where ε rises through −1, and a small sphere resonates where it rises through −2. Taking each axis as if it were isotropic, and leaving out crossings that lie within 1 cm⁻¹ of a mode with strength along that axis:

| Axis | ε = −1 (cm⁻¹) | ε = −2 (cm⁻¹) |
| --- | --- | --- |
| x | 162, 196, 266, 289, 400, 438, 480, 591, 626, 687, 1061, 1101, 1141, 1232 | 162, 195, 266, 288, 394, 438, 480, 590, 626, 686, 1061, 1100, 1140, 1211 |
| y | 162, 196, 266, 289, 400, 438, 480, 591, 626, 687, 1061, 1101, 1141, 1232 | 162, 195, 266, 288, 394, 438, 480, 590, 626, 686, 1061, 1100, 1140, 1211 |
| z | 161, 212, 253, 296, 319, 387, 511, 608, 625, 670, 1068, 1213, 1289 | 161, 211, 252, 296, 319, 380, 510, 607, 668, 1068, 1196, 1284 |

With a break of under 0.5 cm⁻¹ taken as none, the widest band in which ε is under −1 is 1156.4–1232.1 cm⁻¹ along x, 1156.4–1232.1 cm⁻¹ along y and 1125.3–1212.8 cm⁻¹ along z. Such a band can end within 1 cm⁻¹ of a mode, and so at a crossing that the table leaves out.

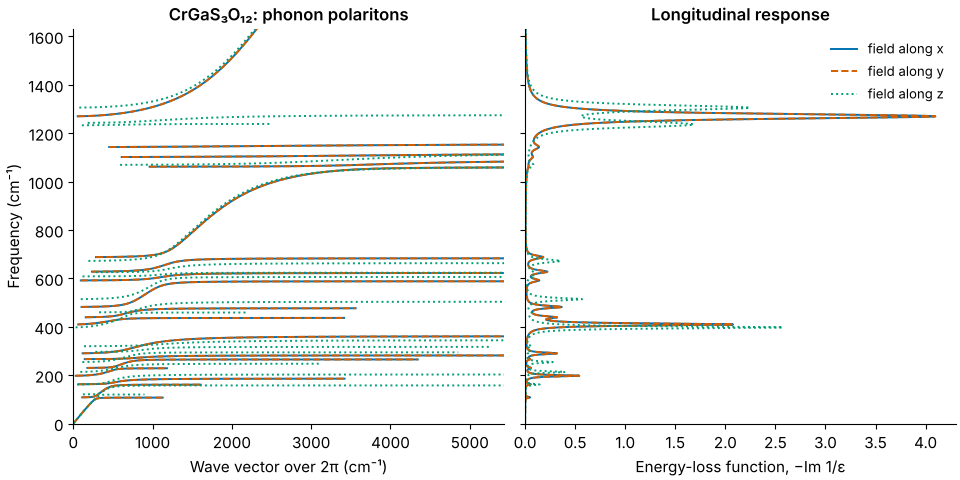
Left: the dispersion of light in ordering F1-1 (R-3), without damping, for a field along each Cartesian axis. No wave travels where a curve is missing. Right: the energy-loss function with the assumed widths, which peaks at the longitudinal frequencies.

The widest ranges over which it is hyperbolic without a break, on a grid with steps of 0.27 cm⁻¹, are 1276–1305, 1243–1270 and 345–361 cm⁻¹.

## Ordering F1-3 (R3)

It stands for 45% of the polymorph at 300 K. Its modes are its own, so what follows isn't averaged with other orderings.

The modes are from r²SCAN+rVV10 with a Hubbard U of 3.38 eV on Cr, and the response to a field from HSE06, in our DFT code. The log of the vibrations tells of the spins and the U.

Light and a polar vibration of the same frequency mix into a phonon polariton. Its wave vector is k = 2πν√ε(ν), where ε(ν) is ε∞ plus each mode's S/(ν₀² − ν²). The strengths S follow from the Born charges and the modes, and are printed in the log of the infrared spectrum.

With ε∞ of 2.769, 2.769 and 2.755 along x, y and z, and without damping, these give the following. A dash marks a negative permittivity, at which no wave travels.

| cm⁻¹ | ε xx | ε yy | ε zz | k/2π along x, y, z's fields (cm⁻¹) |
| --- | --- | --- | --- | --- |
| 20.4 | 6.25 | 6.25 | 6.47 | 51 51 52 |
| 40.4 | 6.32 | 6.32 | 6.53 | 102 102 103 |
| 60.4 | 6.45 | 6.45 | 6.65 | 153 153 156 |
| 80.4 | 6.77 | 6.77 | 6.85 | 209 209 210 |
| 100.4 | 7.51 | 7.51 | 7.17 | 275 275 269 |
| 120.4 | 6.84 | 6.84 | 9.53 | 315 315 372 |
| 140.4 | 7.55 | 7.55 | 8.80 | 386 386 416 |
| 160.4 | 9.50 | 9.50 | 4.27 | 494 494 331 |
| 180.4 | -8.25 | -8.25 | 94.78 | – – 1756 |
| 200.4 | 1.73 | 1.73 | 19.59 | 264 264 887 |
| 220.4 | 7.95 | 7.95 | 4.45 | 621 621 465 |
| 240.4 | 4.31 | 4.31 | -43.13 | 499 499 – |
| 260.4 | 11.72 | 11.72 | 3.25 | 891 891 469 |
| 280.4 | 5.51 | 5.51 | 6.22 | 658 658 700 |
| 300.4 | 11.96 | 11.96 | 7.62 | 1039 1039 829 |
| 320.4 | 0.47 | 0.47 | 9.20 | 220 220 972 |
| 340.4 | 7.37 | 7.37 | 27.11 | 924 924 1773 |
| 360.4 | 8.16 | 8.16 | -61.84 | 1030 1030 – |
| 380.4 | -12.40 | -12.40 | -3.96 | – – – |
| 400.4 | -1.27 | -1.27 | -0.54 | – – – |
| 420.4 | 1.04 | 1.04 | 0.92 | 429 429 403 |
| 440.4 | -2.08 | -2.08 | 1.86 | – – 600 |
| 460.4 | 1.80 | 1.80 | 3.00 | 617 617 797 |
| 480.4 | 2.27 | 2.27 | 2.42 | 724 724 748 |
| 500.4 | 2.03 | 2.03 | -0.12 | 714 714 – |
| 520.4 | 2.63 | 2.63 | 2.07 | 844 844 748 |
| 540.4 | 3.04 | 3.04 | 2.60 | 942 942 872 |
| 560.4 | 3.51 | 3.51 | 2.99 | 1050 1050 968 |
| 580.4 | 4.88 | 4.88 | 3.41 | 1282 1282 1072 |
| 600.4 | 2.44 | 2.44 | 5.59 | 938 938 1420 |
| 620.4 | 7.33 | 7.33 | 4.31 | 1679 1679 1288 |
| 640.4 | 1.92 | 1.92 | 4.06 | 887 887 1290 |
| 660.4 | 3.12 | 3.12 | 414.67 | 1167 1167 13448 |
| 680.4 | -5.59 | -5.59 | 1.91 | – – 941 |
| 700.4 | 2.64 | 2.64 | 2.38 | 1138 1138 1080 |
| 720.4 | 3.01 | 3.01 | 2.81 | 1249 1249 1208 |
| 740.4 | 3.22 | 3.22 | 3.06 | 1328 1328 1296 |
| 760.4 | 3.38 | 3.38 | 3.25 | 1398 1398 1371 |
| 780.4 | 3.52 | 3.52 | 3.41 | 1465 1465 1442 |
| 800.4 | 3.66 | 3.66 | 3.56 | 1531 1531 1511 |
| 820.4 | 3.80 | 3.80 | 3.71 | 1599 1599 1580 |
| 840.4 | 3.94 | 3.94 | 3.86 | 1668 1668 1651 |
| 860.4 | 4.09 | 4.09 | 4.02 | 1741 1741 1724 |
| 880.4 | 4.26 | 4.26 | 4.19 | 1818 1818 1802 |
| 900.4 | 4.45 | 4.45 | 4.39 | 1900 1900 1886 |
| 920.4 | 4.68 | 4.68 | 4.61 | 1990 1990 1977 |
| 940.4 | 4.94 | 4.94 | 4.89 | 2091 2091 2079 |
| 960.4 | 5.27 | 5.27 | 5.23 | 2205 2205 2196 |
| 980.4 | 5.70 | 5.70 | 5.68 | 2340 2340 2336 |
| 1000.4 | 6.27 | 6.27 | 6.30 | 2505 2505 2511 |
| 1020.4 | 7.11 | 7.11 | 7.27 | 2722 2722 2752 |
| 1040.4 | 8.55 | 8.55 | 9.22 | 3041 3041 3159 |
| 1060.4 | 12.48 | 12.48 | 30.80 | 3746 3746 5885 |
| 1080.4 | 17.17 | 17.17 | 7.05 | 4477 4477 2869 |
| 1100.4 | -341.16 | -341.16 | 20.64 | – – 4999 |
| 1120.4 | -59.55 | -59.55 | -0.59 | – – – |
| 1140.4 | 58.68 | 58.68 | -13.58 | 8736 8736 – |
| 1160.4 | 10.18 | 10.18 | 4.00 | 3702 3702 2320 |
| 1180.4 | -4.58 | -4.58 | -3.71 | – – – |
| 1200.4 | -2.49 | -2.49 | -1.70 | – – – |
| 1220.4 | -1.38 | -1.38 | -0.48 | – – – |
| 1240.4 | -0.67 | -0.67 | -1.99 | – – – |
| 1260.4 | -0.17 | -0.17 | 1.46 | – – 1524 |
| 1280.4 | 0.21 | 0.21 | -2.41 | 582 582 – |
| 1300.4 | 0.50 | 0.50 | -0.16 | 916 916 – |
| 1320.4 | 0.73 | 0.73 | 0.38 | 1126 1126 810 |
| 1340.4 | 0.92 | 0.92 | 0.68 | 1283 1283 1109 |
| 1360.4 | 1.08 | 1.08 | 0.91 | 1411 1411 1294 |
| 1380.4 | 1.21 | 1.21 | 1.08 | 1518 1518 1432 |
| 1400.4 | 1.32 | 1.32 | 1.22 | 1612 1612 1544 |
| 1420.4 | 1.42 | 1.42 | 1.33 | 1695 1695 1640 |
| 1440.4 | 1.51 | 1.51 | 1.43 | 1772 1772 1725 |
| 1460.4 | 1.59 | 1.59 | 1.52 | 1842 1842 1801 |
| 1480.4 | 1.66 | 1.66 | 1.60 | 1907 1907 1871 |
| 1500.4 | 1.72 | 1.72 | 1.67 | 1969 1969 1936 |
| 1520.4 | 1.78 | 1.78 | 1.73 | 2027 2027 1997 |
| 1540.4 | 1.83 | 1.83 | 1.78 | 2083 2083 2055 |
| 1560.4 | 1.87 | 1.87 | 1.83 | 2137 2137 2111 |
| 1580.4 | 1.92 | 1.92 | 1.87 | 2188 2188 2164 |
| 1600.4 | 1.96 | 1.96 | 1.92 | 2238 2238 2215 |
| 1620.4 | 1.99 | 1.99 | 1.95 | 2287 2287 2265 |

Where some of the whole tensor's principal values are negative and others positive the crystal is hyperbolic, and guides light on cones. These are the ranges over which the number of negative values stays the same, leaving out those narrower than 3 cm⁻¹:

| From (cm⁻¹) | To (cm⁻¹) | Signs |
| --- | --- | --- |
| 190 | 198 | two negative |
| 204 | 209 | one principal value negative |
| 227 | 231 | two negative |
| 240 | 249 | one principal value negative |
| 308 | 320 | two negative |
| 346 | 351 | one principal value negative |
| 359 | 373 | one principal value negative |
| 373 | 406 | all three negative |
| 439 | 442 | two negative |
| 494 | 501 | one principal value negative |
| 661 | 664 | one principal value negative |
| 665 | 670 | one principal value negative |
| 1063 | 1067 | one principal value negative |
| 1100 | 1104 | two negative |
| 1113 | 1117 | one principal value negative |
| 1121 | 1126 | two negative |
| 1129 | 1135 | one principal value negative |
| 1135 | 1140 | all three negative |
| 1141 | 1159 | all three negative |
| 1163 | 1228 | all three negative |
| 1228 | 1238 | two negative |
| 1239 | 1247 | all three negative |
| 1247 | 1269 | two negative |
| 1275 | 1305 | one principal value negative |

A flat face binds a surface polariton near where ε rises through −1, and a small sphere resonates where it rises through −2. Taking each axis as if it were isotropic, and leaving out crossings that lie within 1 cm⁻¹ of a mode with strength along that axis:

| Axis | ε = −1 (cm⁻¹) | ε = −2 (cm⁻¹) |
| --- | --- | --- |
| x | 181, 197, 230, 263, 278, 293, 318, 354, 402, 441, 470, 489, 591, 628, 682, 1092, 1104, 1129, 1159, 1230 | 181, 196, 230, 293, 317, 354, 397, 440, 470, 489, 591, 628, 681, 1092, 1104, 1129, 1159, 1208 |
| y | 181, 197, 230, 263, 278, 293, 318, 354, 402, 441, 470, 489, 591, 628, 682, 1092, 1104, 1129, 1159, 1230 | 181, 196, 230, 293, 317, 354, 397, 440, 470, 489, 591, 628, 681, 1092, 1104, 1129, 1159, 1208 |
| z | 159, 183, 208, 217, 248, 293, 352, 396, 474, 499, 668, 1067, 1120, 1159, 1211, 1242, 1287 | 159, 183, 208, 217, 247, 293, 352, 389, 474, 498, 666, 1067, 1120, 1158, 1196, 1240, 1282 |

With a break of under 0.5 cm⁻¹ taken as none, the widest band in which ε is under −1 is 1161.3–1230.1 cm⁻¹ along x, 1161.3–1230.1 cm⁻¹ along y and 1162.3–1211.3 cm⁻¹ along z. Such a band can end within 1 cm⁻¹ of a mode, and so at a crossing that the table leaves out.

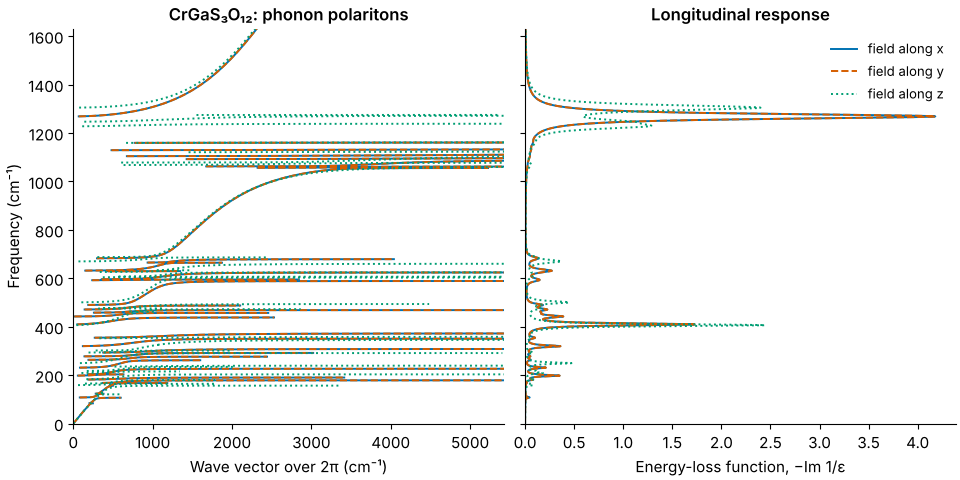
Left: the dispersion of light in ordering F1-3 (R3), without damping, for a field along each Cartesian axis. No wave travels where a curve is missing. Right: the energy-loss function with the assumed widths, which peaks at the longitudinal frequencies.

The widest ranges over which it is hyperbolic without a break, on a grid with steps of 0.27 cm⁻¹, are 1275–1305, 1247–1269 and 359–373 cm⁻¹.
